# Phonon polaritons: MgCu2Se3O8, polymorph S2

The nominal charges in MgCu2Se3O8 are Mg +2, Cu +1, Se +4 and O -2.

The modes are from r²SCAN+rVV10, and the response to a field from r²SCAN, in our DFT code.

Light and a polar vibration of the same frequency mix into a phonon polariton. Its wave vector is k = 2πν√ε(ν), where ε(ν) is ε∞ plus each mode's S/(ν₀² − ν²). The strengths S follow from the Born charges and the modes, and are printed in the log of the infrared spectrum.

With ε∞ of 3.704, 4.016 and 4.168 along x, y and z, and without damping, these give the following. A dash marks a negative permittivity, at which no wave travels. Only the diagonal is used, which is approximate in a crystal of this low symmetry.

| cm⁻¹ | ε xx | ε yy | ε zz | k/2π along x, y, z's fields (cm⁻¹) |
| --- | --- | --- | --- | --- |
| 15.4 | 7.15 | 7.55 | 12.71 | 41 42 55 |
| 30.4 | 7.63 | 7.70 | 13.76 | 84 84 113 |
| 45.4 | 3.62 | 7.44 | 4.58 | 86 124 97 |
| 60.4 | 6.11 | 8.49 | 13.42 | 149 176 221 |
| 75.4 | 5.49 | 6.69 | -14.94 | 177 195 – |
| 90.4 | -0.45 | 3.85 | -4.15 | – 177 – |
| 105.4 | 5.79 | 7.66 | 10.25 | 254 292 337 |
| 120.4 | 5.91 | 7.40 | 10.23 | 293 328 385 |
| 135.4 | 7.06 | 6.44 | 55.12 | 360 344 1005 |
| 150.4 | -0.41 | 7.05 | 11.01 | – 399 499 |
| 165.4 | -10.32 | 4.77 | 8.39 | – 361 479 |
| 180.4 | 4.58 | 8.82 | 14.80 | 386 536 694 |
| 195.4 | 7.57 | 21.24 | 48.82 | 538 901 1365 |
| 210.4 | 6.73 | 6.47 | 11.29 | 546 535 707 |
| 225.4 | 7.29 | -8.00 | -23.03 | 608 – – |
| 240.4 | 0.80 | 3.05 | 6.53 | 215 420 614 |
| 255.4 | 4.96 | 5.59 | 24.00 | 569 604 1251 |
| 270.4 | 54.47 | 9.06 | 10.86 | 1996 814 891 |
| 285.4 | 6.00 | -9.18 | -10.16 | 699 – – |
| 300.4 | -25.64 | 3.87 | -90.77 | – 591 – |
| 315.4 | 53.04 | 19.34 | 28.49 | 2297 1387 1683 |
| 330.4 | 8.99 | 15.41 | 40.51 | 990 1297 2103 |
| 345.4 | 1.37 | 2.18 | -6.13 | 405 510 – |
| 360.4 | -24.56 | 1.53 | -25.90 | – 446 – |
| 375.4 | 3.95 | 7.46 | 0.44 | 746 1026 249 |
| 390.4 | 2.65 | 4.35 | 9.15 | 635 814 1181 |
| 405.4 | 4.09 | 4.22 | 2.14 | 820 833 593 |
| 420.4 | 6.96 | 4.93 | 3.58 | 1109 933 796 |
| 435.4 | 3.94 | 4.92 | 4.45 | 864 966 918 |
| 450.4 | 11.28 | 6.35 | 5.97 | 1513 1135 1101 |
| 465.4 | 1.30 | 4.67 | 6.85 | 531 1005 1218 |
| 480.4 | 3.73 | 5.66 | 13.73 | 927 1142 1780 |
| 495.4 | 2.48 | 5.28 | 4.68 | 780 1138 1072 |
| 510.4 | 2.82 | 5.69 | -258.46 | 857 1217 – |
| 525.4 | -0.83 | 6.36 | 4.27 | – 1325 1086 |
| 540.4 | 4.60 | 6.23 | -5.08 | 1159 1349 – |
| 555.4 | -7.33 | 9.95 | 4.69 | – 1752 1203 |
| 570.4 | 1.37 | 0.36 | -10.46 | 667 344 – |
| 585.4 | 2.74 | 5.39 | -1.31 | 970 1360 – |
| 600.4 | 2.74 | -0.33 | -0.60 | 993 – – |
| 615.4 | 3.41 | 3.21 | 0.97 | 1136 1102 606 |
| 630.4 | 3.88 | 4.30 | 1.83 | 1242 1307 854 |
| 645.4 | 4.43 | 5.10 | 2.58 | 1358 1457 1037 |
| 660.4 | 5.36 | 6.03 | 3.50 | 1529 1621 1236 |
| 675.4 | 9.05 | 8.56 | 6.01 | 2031 1976 1656 |
| 690.4 | 3.13 | 4.79 | 7.09 | 1221 1510 1838 |
| 705.4 | 8.67 | 9.36 | 8.15 | 2077 2158 2014 |
| 720.4 | 3.00 | 9.10 | 0.29 | 1247 2174 385 |
| 735.4 | 160.95 | 194.13 | 24.13 | 9330 10246 3612 |
| 750.4 | -1.57 | -10.97 | 1.28 | – – 849 |
| 765.4 | 1.94 | 0.86 | 3.47 | 1065 709 1425 |
| 780.4 | 1.77 | 3.00 | 2.20 | 1037 1352 1158 |
| 795.4 | 2.35 | 15.21 | 3.00 | 1219 3102 1377 |
| 810.4 | 3.57 | 12.83 | 10.41 | 1531 2902 2614 |
| 825.4 | 4.14 | 9.86 | 4.97 | 1680 2592 1840 |
| 840.4 | 4.28 | 22.46 | 3.79 | 1739 3982 1636 |
| 855.4 | 2.61 | 3.86 | 3.09 | 1381 1681 1504 |
| 870.4 | 2.86 | -3.92 | 1.59 | 1472 – 1096 |
| 885.4 | 3.27 | 0.03 | 2.57 | 1601 154 1420 |
| 900.4 | 7.38 | 2.76 | 5.25 | 2445 1495 2062 |
| 915.4 | 3.30 | 1.26 | 2.84 | 1663 1026 1542 |
| 930.4 | -0.39 | 1.66 | 1.10 | – 1197 977 |
| 945.4 | 2.25 | 1.98 | 2.50 | 1418 1331 1495 |
| 960.4 | 2.59 | 2.20 | 2.73 | 1545 1425 1586 |
| 975.4 | 2.75 | 2.37 | 2.86 | 1617 1502 1649 |
| 990.4 | 2.85 | 2.51 | 2.95 | 1672 1569 1702 |
| 1005.4 | 2.92 | 2.62 | 3.03 | 1719 1629 1749 |
| 1020.4 | 2.98 | 2.72 | 3.09 | 1762 1684 1794 |
| 1035.4 | 3.03 | 2.81 | 3.15 | 1803 1735 1837 |
| 1050.4 | 3.07 | 2.88 | 3.20 | 1841 1784 1878 |
| 1065.4 | 3.11 | 2.95 | 3.24 | 1878 1830 1918 |
| 1080.4 | 3.14 | 3.01 | 3.28 | 1914 1874 1957 |
| 1095.4 | 3.17 | 3.06 | 3.32 | 1949 1917 1995 |
| 1110.4 | 3.19 | 3.11 | 3.35 | 1984 1959 2033 |
| 1125.4 | 3.21 | 3.16 | 3.38 | 2018 1999 2070 |
| 1140.4 | 3.24 | 3.20 | 3.41 | 2051 2038 2106 |
| 1155.4 | 3.26 | 3.23 | 3.44 | 2085 2077 2142 |

Where some of the whole tensor's principal values are negative and others positive the crystal is hyperbolic, and guides light on cones. These are the ranges over which the number of negative values stays the same, leaving out those narrower than 3 cm⁻¹:

| From (cm⁻¹) | To (cm⁻¹) | Signs |
| --- | --- | --- |
| 201 | 208 | one principal value negative |
| 224 | 229 | one principal value negative |
| 230 | 234 | one principal value negative |
| 237 | 242 | one principal value negative |
| 264 | 271 | one principal value negative |
| 271 | 274 | one principal value negative |
| 279 | 284 | one principal value negative |
| 287 | 290 | one principal value negative |
| 291 | 294 | one principal value negative |
| 300 | 303 | one principal value negative |
| 319 | 323 | two negative |
| 323 | 327 | one principal value negative |
| 338 | 343 | one principal value negative |
| 343 | 354 | one principal value negative |
| 355 | 359 | one principal value negative |
| 362 | 374 | one principal value negative |
| 378 | 381 | one principal value negative |
| 391 | 395 | one principal value negative |
| 425 | 429 | one principal value negative |
| 456 | 459 | one principal value negative |
| 487 | 495 | one principal value negative |
| 510 | 526 | one principal value negative |
| 534 | 548 | one principal value negative |
| 552 | 563 | one principal value negative |
| 566 | 574 | one principal value negative |
| 576 | 593 | one principal value negative |
| 594 | 603 | two negative |
| 603 | 606 | one principal value negative |
| 682 | 693 | one principal value negative |
| 695 | 700 | one principal value negative |
| 709 | 724 | one principal value negative |
| 736 | 743 | one principal value negative |
| 746 | 755 | two negative |
| 755 | 765 | one principal value negative |
| 768 | 773 | one principal value negative |
| 797 | 802 | one principal value negative |
| 811 | 817 | one principal value negative |
| 829 | 837 | one principal value negative |
| 842 | 853 | one principal value negative |
| 863 | 886 | one principal value negative |
| 902 | 908 | one principal value negative |
| 927 | 933 | one principal value negative |

A flat face binds a surface polariton near where ε rises through −1, and a small sphere resonates where it rises through −2. Taking each axis as if it were isotropic, and leaving out crossings that lie within 1 cm⁻¹ of a mode with strength along that axis:

| Axis | ε = −1 (cm⁻¹) | ε = −2 (cm⁻¹) |
| --- | --- | --- |
| x | 44, 150, 240, 252, 273, 308, 320, 329, 338, 365, 384, 427, 454, 459, 477, 490, 525, 560, 687, 695, 713, 739, 745, 752, 830, 903, 930 | 150, 239, 273, 308, 320, 329, 338, 364, 427, 458, 476, 489, 525, 558, 686, 694, 712, 739, 745, 750, 830, 903, 929 |
| y | 81, 113, 199, 203, 226, 233, 281, 287, 292, 308, 317, 320, 332, 337, 355, 379, 570, 577, 600, 685, 737, 761, 769, 801, 813, 833, 848, 878, 903 | 81, 199, 203, 226, 232, 280, 287, 292, 308, 317, 332, 337, 355, 379, 570, 576, 599, 684, 737, 759, 801, 813, 833, 847, 874 |
| z | 44, 95, 202, 227, 239, 269, 289, 302, 308, 311, 334, 341, 351, 371, 394, 492, 520, 545, 586, 599, 685, 697, 716, 737, 744, 770, 813, 832, 865, 928 | 44, 202, 227, 238, 269, 289, 302, 308, 311, 334, 341, 349, 368, 393, 491, 519, 544, 583, 596, 684, 696, 714, 769, 813, 831, 865, 928 |

With a break of under 0.5 cm⁻¹ taken as none, the widest band in which ε is under −1 is 552.4–559.7 cm⁻¹ along x, 863.1–878.4 cm⁻¹ along y and 573.7–586.4 cm⁻¹ along z. Such a band can end within 1 cm⁻¹ of a mode, and so at a crossing that the table leaves out.

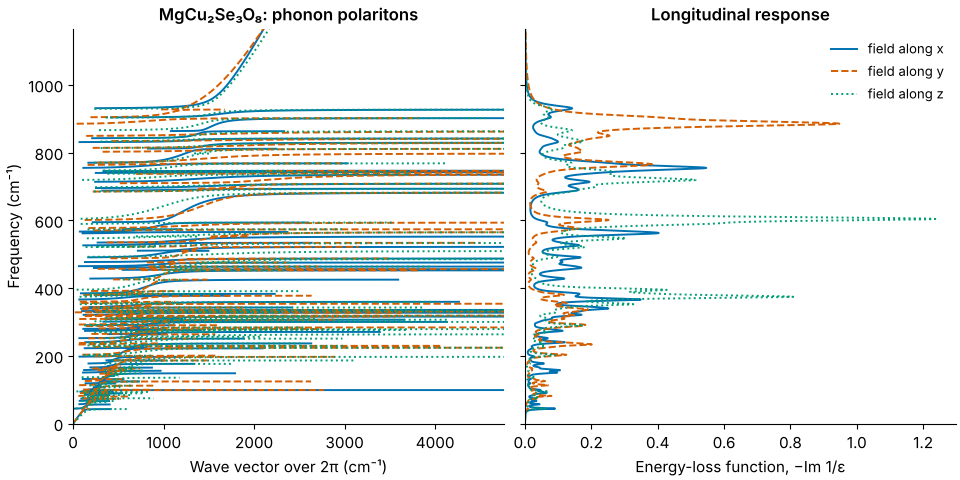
Left: the dispersion of light in polymorph S2 of MgCu2Se3O8, without damping, for a field along each Cartesian axis. No wave travels where a curve is missing. Right: the energy-loss function with the assumed widths, which peaks at the longitudinal frequencies.

The widest ranges over which it is hyperbolic without a break, on a grid with steps of 0.19 cm⁻¹, are 566–606, 343–374 and 736–765 cm⁻¹.
